# Bound pairs of defects: AgB3PbF12, polymorph S1

The nominal charges in AgB3PbF12 are Ag +1, B +3, Pb +2 and F -1.

Defects of opposite charge attract, and two antisites that undo each other can sit side by side. So the cheapest neutral exchanges or pairs of vacancies were put in one cell and relaxed, the first on its chosen site and the second on the nearest site of its kind. A vacancy near its own interstitial wasn't tried. Such a pair may heal, but where it doesn't it can be much cheaper than the two apart. Such a cell is neutral, but its dipole still meets its images. That is taken away as for two point charges, of the size that the two have when apart, in the static permittivity, and half of it joins the error bar, taken at their nominal charges if those are larger.

The supercell of 102 atoms, the settings of VASP's r²SCAN+rVV10, the formation energy and the crystal's chemical potentials are those of the native point defects. There the perfect cell's energy was −1082.2851 eV, and HSE06's band edges gave E_v = −1.379 eV and a gap of 6.06 eV.

## The Ag vacancy with the F vacancy

The two sites are 2.41 Å apart in the perfect crystal. VASP printed this energy after each step of the relaxation, in eV, and then these last iterations.

```
   1 F= -.10524121E+04 E0= -.10524121E+04  d E =-.121402E-23
   1 F= -.10538952E+04 E0= -.10538952E+04  d E =-.105390E+04
   2 F= -.10534724E+04 E0= -.10534724E+04  d E =-.105347E+04
   3 F= -.10544112E+04 E0= -.10544112E+04  d E =-.105441E+04
   4 F= -.10542005E+04 E0= -.10542005E+04  d E =-.105420E+04
   5 F= -.10545677E+04 E0= -.10545677E+04  d E =-.105457E+04
   6 F= -.10544104E+04 E0= -.10544104E+04  d E =-.105441E+04
   7 F= -.10546306E+04 E0= -.10546306E+04  d E =-.105463E+04
   8 F= -.10545756E+04 E0= -.10545756E+04  d E =-.105458E+04
   9 F= -.10546753E+04 E0= -.10546753E+04  d E =-.105468E+04
  10 F= -.10546489E+04 E0= -.10546489E+04  d E =-.105465E+04
  11 F= -.10547013E+04 E0= -.10547013E+04  d E =-.105470E+04
  12 F= -.10547033E+04 E0= -.10547033E+04  d E =-.105470E+04
  13 F= -.10547241E+04 E0= -.10547241E+04  d E =-.105472E+04
  14 F= -.10547115E+04 E0= -.10547115E+04  d E =-.105471E+04
  15 F= -.10547444E+04 E0= -.10547444E+04  d E =-.105474E+04
  16 F= -.10547282E+04 E0= -.10547282E+04  d E =-.105473E+04
  17 F= -.10547637E+04 E0= -.10547637E+04  d E =-.105476E+04
  18 F= -.10547173E+04 E0= -.10547173E+04  d E =-.105472E+04
  19 F= -.10547758E+04 E0= -.10547758E+04  d E =-.105478E+04
  20 F= -.10547731E+04 E0= -.10547731E+04  d E =-.105477E+04
  21 F= -.10547786E+04 E0= -.10547786E+04  d E =-.105478E+04
  22 F= -.10547768E+04 E0= -.10547768E+04  d E =-.105478E+04
  23 F= -.10547824E+04 E0= -.10547824E+04  d E =-.105478E+04
  24 F= -.10547764E+04 E0= -.10547764E+04  d E =-.105478E+04
  25 F= -.10547850E+04 E0= -.10547850E+04  d E =-.105479E+04
  26 F= -.10547782E+04 E0= -.10547782E+04  d E =-.105478E+04
  27 F= -.10547886E+04 E0= -.10547886E+04  d E =-.105479E+04
  28 F= -.10547775E+04 E0= -.10547775E+04  d E =-.105478E+04
  29 F= -.10547903E+04 E0= -.10547903E+04  d E =-.105479E+04
  30 F= -.10547827E+04 E0= -.10547827E+04  d E =-.105478E+04
  31 F= -.10547933E+04 E0= -.10547933E+04  d E =-.105479E+04
  32 F= -.10547858E+04 E0= -.10547858E+04  d E =-.105479E+04
  33 F= -.10547962E+04 E0= -.10547962E+04  d E =-.105480E+04
  34 F= -.10547938E+04 E0= -.10547938E+04  d E =-.105479E+04
  35 F= -.10548000E+04 E0= -.10548000E+04  d E =-.105480E+04
  36 F= -.10547971E+04 E0= -.10547971E+04  d E =-.105480E+04
  37 F= -.10548058E+04 E0= -.10548058E+04  d E =-.105481E+04
  38 F= -.10548033E+04 E0= -.10548033E+04  d E =-.105480E+04
  39 F= -.10548116E+04 E0= -.10548116E+04  d E =-.105481E+04
  40 F= -.10548066E+04 E0= -.10548066E+04  d E =-.105481E+04
  41 F= -.10548175E+04 E0= -.10548175E+04  d E =-.105482E+04
  42 F= -.10548075E+04 E0= -.10548075E+04  d E =-.105481E+04
  43 F= -.10548224E+04 E0= -.10548224E+04  d E =-.105482E+04
  44 F= -.10548164E+04 E0= -.10548164E+04  d E =-.105482E+04
  45 F= -.10548261E+04 E0= -.10548261E+04  d E =-.105483E+04
  46 F= -.10548184E+04 E0= -.10548184E+04  d E =-.105482E+04
  47 F= -.10548298E+04 E0= -.10548298E+04  d E =-.105483E+04
  48 F= -.10548194E+04 E0= -.10548194E+04  d E =-.105482E+04
  49 F= -.10548337E+04 E0= -.10548337E+04  d E =-.105483E+04
  50 F= -.10548241E+04 E0= -.10548241E+04  d E =-.105482E+04
  51 F= -.10548411E+04 E0= -.10548411E+04  d E =-.105484E+04
  52 F= -.10547735E+04 E0= -.10547735E+04  d E =-.105477E+04
  53 F= -.10548365E+04 E0= -.10548365E+04  d E =-.105484E+04
  54 F= -.10548436E+04 E0= -.10548436E+04  d E =-.105484E+04
  55 F= -.10548386E+04 E0= -.10548386E+04  d E =-.105484E+04
  56 F= -.10548415E+04 E0= -.10548415E+04  d E =-.105484E+04
  57 F= -.10548346E+04 E0= -.10548346E+04  d E =-.105483E+04
  58 F= -.10548465E+04 E0= -.10548465E+04  d E =-.105485E+04
   1 F= -.10548463E+04 E0= -.10548463E+04  d E =-.689235E-20

       N       E                     dE             d eps       ncg     rms          rms(c)
DAV:   1    -0.105484638392E+04   -0.10548E+04   -0.93200E-04   616   0.112E-01    0.467E-02
DAV:   2    -0.105484633546E+04    0.48451E-04   -0.21893E-04   416   0.562E-02    0.285E-02
DAV:   3    -0.105484634036E+04   -0.49005E-05   -0.47688E-04   504   0.670E-02    0.249E-02
DAV:   4    -0.105484633343E+04    0.69354E-05   -0.85265E-05   384   0.407E-02
   1 F= -.10548463E+04 E0= -.10548463E+04  d E =-.689235E-20

  free  energy   TOTEN  =     -1054.84633343 eV
  energy  without entropy=    -1054.84633343  energy(sigma->0) =    -1054.84633343
```

With the other k-point the same atoms gave this.

```
   1 F= -.10547777E+04 E0= -.10547777E+04  d E =-.328125E-29
```

Among the native defects, the two relaxed states gave these values.

| State | E_defect − E_perfect (eV) | Far atoms' constant (V) | E_corr (eV) | E_f against the pure elements, at E_F = 0 (eV) |
|---|---|---|---|---|
| Ag vacancy at −1 | 22.018 | 0.188 | 0.449 | 2.81 |
| F vacancy at +1 | 5.521 | 0.077 | 0.185 | 1.47 |

The pair's cell lies −1054.8463 − (−1082.2851) = 27.439 eV from the perfect one, and its largest force ended at 0.177 eV/Å. The relaxation and the second sampling of k took 58 min of wall time on 16 CPU cores. Far apart the two are cheapest at charges −1 and +1, where they cost (22.018) + (0.449) + (5.521) + (0.185) = 28.172 eV, counting each one's difference and its correction. Two such point charges attract by 0.865 eV among their images and by 0.848 eV alone, so +0.017 eV is added to the pair's cell. Their binding energy is 28.172 − (27.456) = 0.72 ± 0.10 eV, where a positive value means that they attract. The error bar covers the k-points, the corrections and the three relaxations, and leaves out strain between images and the functional. With the removed atoms returned to their reservoirs, the pair costs 0.69 eV when F-rich and 0.43 eV when F-poor.

At the undoped crystal's Fermi level at 600 K a lone defect can take another charge. In their lowest charges there, the two cost 1.10 eV when F-rich and 1.15 eV when F-poor, so against those the neutral pair is bound by 0.41 and 0.72 eV. A charged pair wasn't tried, and could bind more.

## The Ag-on-Pb antisite with the Pb-on-Ag antisite

The two sites are 5.04 Å apart in the perfect crystal. VASP printed this energy after each step of the relaxation, in eV, and then these last iterations.

```
   1 F= -.10803620E+04 E0= -.10803620E+04  d E =-.822594E-11
   1 F= -.10799115E+04 E0= -.10799115E+04  d E =-.107991E+04
   2 F= -.10809337E+04 E0= -.10809337E+04  d E =-.108093E+04
   3 F= -.10804442E+04 E0= -.10804442E+04  d E =-.108044E+04
   4 F= -.10810586E+04 E0= -.10810586E+04  d E =-.108106E+04
   5 F= -.10809526E+04 E0= -.10809526E+04  d E =-.108095E+04
   6 F= -.10811267E+04 E0= -.10811267E+04  d E =-.108113E+04
   7 F= -.10810642E+04 E0= -.10810642E+04  d E =-.108106E+04
   8 F= -.10811553E+04 E0= -.10811553E+04  d E =-.108116E+04
   9 F= -.10811273E+04 E0= -.10811273E+04  d E =-.108113E+04
  10 F= -.10811725E+04 E0= -.10811725E+04  d E =-.108117E+04
  11 F= -.10811698E+04 E0= -.10811698E+04  d E =-.108117E+04
  12 F= -.10811797E+04 E0= -.10811797E+04  d E =-.108118E+04
  13 F= -.10811765E+04 E0= -.10811765E+04  d E =-.108118E+04
  14 F= -.10811868E+04 E0= -.10811868E+04  d E =-.108119E+04
  15 F= -.10811727E+04 E0= -.10811727E+04  d E =-.108117E+04
  16 F= -.10811930E+04 E0= -.10811930E+04  d E =-.108119E+04
  17 F= -.10811725E+04 E0= -.10811725E+04  d E =-.108117E+04
  18 F= -.10811999E+04 E0= -.10811999E+04  d E =-.108120E+04
  19 F= -.10811951E+04 E0= -.10811951E+04  d E =-.108120E+04
  20 F= -.10812019E+04 E0= -.10812019E+04  d E =-.108120E+04
  21 F= -.10811974E+04 E0= -.10811974E+04  d E =-.108120E+04
  22 F= -.10812038E+04 E0= -.10812038E+04  d E =-.108120E+04
  23 F= -.10811996E+04 E0= -.10811996E+04  d E =-.108120E+04
  24 F= -.10812059E+04 E0= -.10812059E+04  d E =-.108121E+04
  25 F= -.10812045E+04 E0= -.10812045E+04  d E =-.108120E+04
   1 F= -.10812045E+04 E0= -.10812045E+04  d E =-.769660E-11

       N       E                     dE             d eps       ncg     rms          rms(c)
DAV:   1    -0.108120452266E+04   -0.10812E+04   -0.83926E-04   584   0.144E-01    0.380E-02
DAV:   2    -0.108120447663E+04    0.46031E-04   -0.24277E-04   392   0.565E-02    0.286E-02
DAV:   3    -0.108120446686E+04    0.97690E-05   -0.20938E-04   400   0.623E-02    0.789E-03
DAV:   4    -0.108120447897E+04   -0.12104E-04   -0.86555E-05   392   0.343E-02
   1 F= -.10812045E+04 E0= -.10812045E+04  d E =-.769660E-11

  free  energy   TOTEN  =     -1081.20447897 eV
  energy  without entropy=    -1081.20447897  energy(sigma->0) =    -1081.20447897
```

With the other k-point the same atoms gave this.

```
   1 F= -.10811361E+04 E0= -.10811361E+04  d E =-.329152E-12
```

Among the native defects, the two relaxed states gave these values.

| State | E_defect − E_perfect (eV) | Far atoms' constant (V) | E_corr (eV) | E_f against the pure elements, at E_F = 0 (eV) |
|---|---|---|---|---|
| Ag-on-Pb antisite at −1 | 39.315 | 0.112 | 0.373 | 6.20 |
| Pb-on-Ag antisite at +1 | −38.452 | −0.115 | 0.376 | −4.59 |

The pair's cell lies −1081.2045 − (−1082.2851) = 1.081 eV from the perfect one, and its largest force ended at 0.079 eV/Å. The relaxation and the second sampling of k took 68 min of wall time on 16 CPU cores. Far apart the two are cheapest at charges −1 and +1, where they cost (39.315) + (0.373) + (−38.452) + (0.376) = 1.613 eV, counting each one's difference and its correction. Two such point charges attract by 0.476 eV among their images and by 0.389 eV alone, so +0.087 eV is added to the pair's cell. Their binding energy is 1.613 − (1.168) = 0.45 ± 0.09 eV, where a positive value means that they attract. The error bar covers the k-points, the corrections and the three relaxations, and leaves out strain between images and the functional. An exchange adds and removes nothing, so the pair costs 1.17 eV under any conditions.

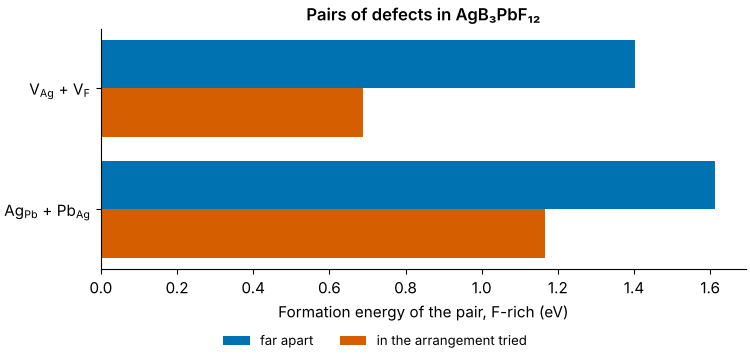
Each neutral pair's formation energy with its two defects far apart, and with the second on the nearest site of its kind to the first one's chosen site, which needn't be the closest pair in the crystal. The difference is their binding energy. A subscript is the site. The condition matters only to a pair of vacancies.

One arrangement of each pair was tried: the first defect on its chosen site, and the second on the nearest to that, which needn't be its own best. Another may bind more strongly.
